# Inelastic neutron scattering: La2Cr5O18, polymorph S2

The nominal charges in La2Cr5O18 are La +3, Cr +6 and O -2.

The phonons here are calculated in the learned interatomic potential that was used for the structure search.

A neutron that creates a phonon loses that phonon's energy, so the scattering at each momentum transfer Q maps the spectrum. For one mode of angular frequency ω and eigenvector e, the strength is |Σ b·exp(−Q·U·Q/2)·(Q·e)/√m|²·(n + 1)·ħ/(2ω). Σ runs over the primitive cell's N atoms, b is the natural element's coherent scattering length in pymatgen's table, U the atom's mean square displacement, m its mass and n the mode's occupation. The dynamical matrix is taken at Q with the atoms' positions in its phases, so e already holds the phase factor through which the atoms interfere. S(Q, E) is the sum of the strengths in an energy bin, averaged over the directions of Q, and divided by N and by the bin's width. Modes under 0.1 THz are left out.

## Polymorph S2

The phonons are the learned potential's, from a supercell of 2925 atoms. In each of 40 shells of Q, 0.25 1/Å thick, 100 vectors were drawn at random. The table gives S(Q, E) in thousandths of fm² per meV and atom, averaged over ranges of Q in 1/Å. Empty rows are skipped. Below the optical modes the scattering comes from few of the vectors, and is the least sure. Warming fills the low modes, but its thermal factor also weakens every one-phonon line, so the warm spectrum can lie under the cold one at high energies.

| Energy (meV) | 20 K, Q 0 to 2 | 20 K, Q 2 to 4 | 20 K, Q 4 to 6 | 20 K, Q 6 to 8 | 20 K, Q 8 to 10 | 300 K, Q 2 to 10 |
| --- | --- | --- | --- | --- | --- | --- |
| 0.0 to 2.6 | 1.3 | 19.1 | 41.5 | 65.7 | 138.2 | 269.6 |
| 2.6 to 5.3 | 2.4 | 32.6 | 91.4 | 147.3 | 219.1 | 324.7 |
| 5.3 to 7.9 | 3.8 | 44.2 | 129.2 | 190.1 | 281.7 | 291.4 |
| 7.9 to 10.5 | 4.2 | 50.6 | 135.3 | 208.5 | 294.5 | 246.2 |
| 10.5 to 13.1 | 4.0 | 41.7 | 114.4 | 182.1 | 260.2 | 165.4 |
| 13.1 to 15.8 | 4.5 | 44.9 | 121.7 | 192.8 | 269.6 | 148.3 |
| 15.8 to 18.4 | 3.4 | 31.7 | 84.8 | 136.0 | 195.2 | 98.7 |
| 18.4 to 21.0 | 2.9 | 25.0 | 64.9 | 101.2 | 154.0 | 71.9 |
| 21.0 to 23.7 | 1.9 | 14.1 | 39.6 | 60.7 | 88.8 | 40.0 |
| 23.7 to 26.3 | 1.5 | 10.0 | 28.0 | 44.9 | 64.3 | 27.8 |
| 26.3 to 28.9 | 0.5 | 3.1 | 8.8 | 15.7 | 20.6 | 8.5 |
| 28.9 to 31.5 | 3.3 | 24.0 | 63.6 | 104.1 | 141.2 | 51.3 |
| 31.5 to 34.2 | 1.0 | 7.6 | 21.4 | 30.8 | 48.7 | 16.4 |
| 34.2 to 36.8 | 0.6 | 3.6 | 9.3 | 15.8 | 20.7 | 7.3 |
| 39.4 to 42.1 | 1.4 | 8.4 | 21.3 | 37.1 | 51.7 | 13.4 |
| 42.1 to 44.7 | 2.3 | 14.5 | 35.1 | 60.6 | 88.8 | 25.4 |
| 44.7 to 47.3 | 5.3 | 27.3 | 71.9 | 126.2 | 178.7 | 49.9 |
| 47.3 to 50.0 | 3.4 | 15.1 | 36.8 | 65.3 | 94.5 | 27.0 |
| 50.0 to 52.6 | 0.0 | 0.4 | 1.0 | 1.4 | 2.6 | 0.7 |
| 52.6 to 55.2 | 0.1 | 0.8 | 1.8 | 3.2 | 4.4 | 1.4 |
| 55.2 to 57.8 | 0.5 | 2.3 | 6.1 | 10.4 | 16.2 | 4.7 |
| 68.4 to 71.0 | 0.3 | 1.6 | 4.2 | 7.6 | 10.5 | 3.2 |
| 71.0 to 73.6 | 0.3 | 1.8 | 4.3 | 7.8 | 11.3 | 3.3 |
| 92.0 to 94.6 | 0.1 | 0.9 | 1.7 | 3.7 | 5.7 | 1.5 |
| 94.6 to 97.3 | 0.2 | 1.2 | 3.2 | 5.9 | 7.8 | 2.4 |
| 97.3 to 99.9 | 0.2 | 1.8 | 4.1 | 8.0 | 10.7 | 3.5 |
| 99.9 to 102.5 | 0.1 | 0.8 | 1.9 | 3.7 | 5.3 | 1.6 |
| 102.5 to 105.2 | 0.0 | 0.4 | 0.8 | 1.4 | 1.8 | 0.6 |
| 105.2 to 107.8 | 0.4 | 1.7 | 4.0 | 7.3 | 10.8 | 2.7 |
| 107.8 to 110.4 | 0.1 | 1.1 | 2.4 | 5.0 | 6.2 | 1.7 |
| 110.4 to 113.0 | 0.0 | 0.3 | 0.6 | 0.9 | 1.4 | 0.4 |
| 113.0 to 115.7 | 0.6 | 2.2 | 5.2 | 10.5 | 15.4 | 4.1 |
| 115.7 to 118.3 | 1.1 | 7.0 | 15.0 | 30.0 | 41.3 | 11.6 |
| 118.3 to 120.9 | 0.7 | 5.3 | 11.2 | 21.8 | 28.3 | 8.5 |
| 120.9 to 123.6 | 0.1 | 0.5 | 1.1 | 2.4 | 2.9 | 0.9 |
| 123.6 to 126.2 | 0.3 | 2.6 | 5.0 | 10.5 | 12.7 | 3.7 |
| 126.2 to 128.8 | 0.2 | 1.4 | 2.7 | 5.3 | 6.6 | 2.0 |
| 128.8 to 131.5 | 0.0 | 0.0 | 0.1 | 0.1 | 0.1 | 0.0 |

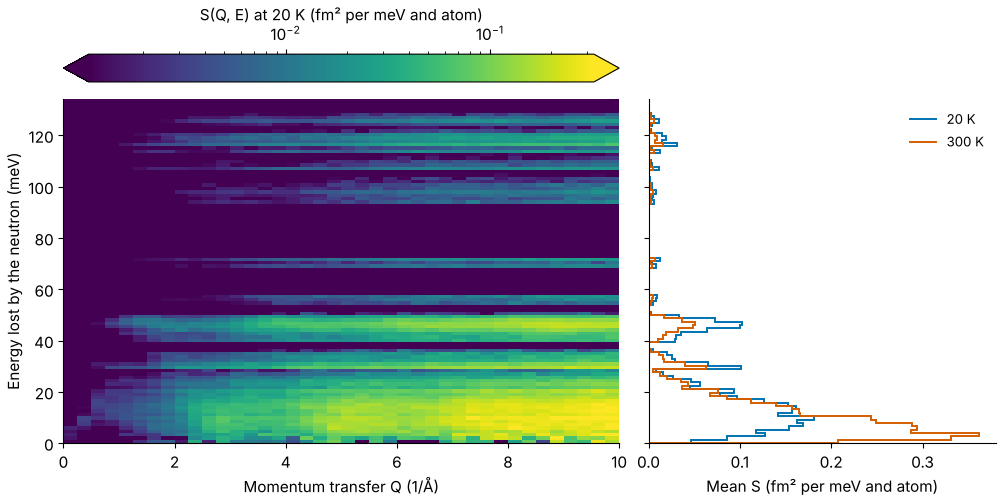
The coherent one-phonon scattering by a powder of S2 at 20 K (left, on a logarithmic scale), and its mean over Q from 2 to 10 1/Å at two temperatures (right). The speckle comes from sampling 100 vectors in each shell of Q.

These are the peaks of the mean spectrum at 20 K. A peak is a bin, 1.31 meV wide, that stands over three combined standard errors above the dip between it and any higher one. The search starts after the first bin that lies wholly above 0.1 THz, and at most the ten highest are listed.

| Energy (meV) | THz | S (fm² per meV and atom) | Standard error of S over ten batches of directions |
| --- | --- | --- | --- |
| 9.9 | 2.38 | 0.1815 | ±0.0028 |
| 13.8 | 3.34 | 0.1620 | ±0.0023 |
| 20.4 | 4.93 | 0.0939 | ±0.0015 |
| 23.0 | 5.56 | 0.0561 | ±0.0014 |
| 29.6 | 7.15 | 0.1018 | ±0.0023 |
| 46.7 | 11.28 | 0.1022 | ±0.0013 |
| 71.6 | 17.32 | 0.0126 | ±0.0003 |
| 113.7 | 27.49 | 0.0125 | ±0.0003 |
| 116.3 | 28.13 | 0.0316 | ±0.0004 |
| 119.0 | 28.77 | 0.0187 | ±0.0003 |

## Limits

As a test, six supercells were drawn from the harmonic phonons' own distribution of displacements, with zero-point motion. This is the rms force that the harmonic constants miss in them, as a share of the whole, at the first of 100, 300 and 600 K where it passes 40%. The test's supercell is smaller than the phonons', and has harmonic constants of its own. A large share need not shift an element's mean frequency much.

| T (K) | All atoms of S2 | O | Cr | La |
| --- | --- | --- | --- | --- |
| 600 | 48% | 55% | 37% | 51% |

The bars cover the sampling alone. Incoherent scattering, absorption, scattering by several phonons and the modes' widths are left out, as is which Q and E an instrument can reach. With the force constants interpolated between the supercell's own wave vectors, S2 has imaginary modes down to 0.64i THz, which are left out of any sum that meets them. At q = (0, 0, −1/2) in the conventional cell's reciprocal axes, interpolation gives 0.64i THz, and a supercell that holds that wave vector gives 0.60i THz. So the structure may distort when cold, and values that hang on the lowest modes are unsure. In S2 48% of the rms force at 600 K isn't harmonic, so its values at that temperature and above are rough. No separate long-range electric term is added to the phonons, so the splitting of longitudinal from transverse optical modes is missing at Γ and rough near it.
